# Carrier masses: Li2Pb3XeO9, polymorph S74

The bands are VASP's, in r²SCAN, with a Hubbard U where the polymorph has one.

The nominal charges in Li2Pb3XeO9 are Li +1, Pb +4, Xe +4 and O -2.

## Carrier masses of Li2Pb3XeO9 (S74)

The values are those of state S74, which stands for the polymorph.

### The bands

The cell, in Å, is the one relaxed in r²SCAN+rVV10, with 60 atoms. Tensors below are in its Cartesian frame, directions in square brackets are the nearest short multiples of its vectors, within 8°, and k-points are fractions of its reciprocal vectors.

```
    6.7444     0.0027     0.0162
   -0.1050    10.2149    -0.0557
   -0.9486    -1.8316    15.9682
```

The density was found in r²SCAN without spin–orbit coupling, in VASP, with plane waves to 500 eV on a 4×3×2 mesh. rVV10, which serves the forces, is left out. No Hubbard term is added. The moments were started opposed, as in the lowest of the calculated orders that fit this cell, and the cell ended with 4.0 μB. That state is kept at every temperature. That parts the two spins' edges by 7 meV for holes and 299 meV for electrons. Once heat disorders the moments both spins would count alike, which can double a band's effective density of states and add up to (k/e) ln 2 to the size of its Seebeck coefficient.

VASP printed these iterations, with the energy, its change and the residuals:

```
       N       E                     dE             d eps       ncg     rms          rms(c)
DAV:   1     0.849348066875E+04    0.84935E+04   -0.20935E+05 22290   0.207E+03
DAV:   2     0.153755270702E+04   -0.69559E+04   -0.64330E+04 19410   0.851E+02
DAV:   3    -0.704628114338E+03   -0.22422E+04   -0.20769E+04 22245   0.498E+02
DAV:   4    -0.123899435277E+04   -0.53437E+03   -0.51870E+03 31110   0.290E+02
DAV:   5    -0.126812229439E+04   -0.29128E+02   -0.28232E+02 30465   0.727E+01
DAV:   6    -0.126937328970E+04   -0.12510E+01   -0.12367E+01 31695   0.159E+01    0.488E+01
DAV:   7    -0.108698164628E+04    0.18239E+03   -0.10935E+02 28335   0.622E+01    0.305E+01
DAV:   8    -0.107735989033E+04    0.96218E+01   -0.41131E+01 30945   0.279E+01    0.210E+01
DAV:   9    -0.107611516266E+04    0.12447E+01   -0.85116E+00 31650   0.121E+01    0.165E+01
DAV:  10    -0.107478434164E+04    0.13308E+01   -0.50278E+00 28905   0.117E+01    0.311E+00
DAV:  11    -0.107478798981E+04   -0.36482E-02   -0.13270E+00 29040   0.498E+00    0.245E+00
DAV:  12    -0.107467736240E+04    0.11063E+00   -0.26797E-01 30480   0.238E+00    0.127E+00
DAV:  13    -0.107460508074E+04    0.72282E-01   -0.54734E-02 29115   0.142E+00    0.118E+00
DAV:  14    -0.107445439015E+04    0.15069E+00   -0.24113E-01 28785   0.294E+00    0.645E-01
DAV:  15    -0.107443049162E+04    0.23899E-01   -0.97016E-02 29100   0.141E+00    0.553E-01
DAV:  16    -0.107441373436E+04    0.16757E-01   -0.29422E-02 30915   0.109E+00    0.368E-01
DAV:  17    -0.107440751565E+04    0.62187E-02   -0.15126E-02 28770   0.649E-01    0.271E-01
DAV:  18    -0.107440575165E+04    0.17640E-02   -0.99537E-03 28695   0.595E-01    0.155E-01
DAV:  19    -0.107440555416E+04    0.19749E-03   -0.36942E-03 27450   0.290E-01    0.125E-01
DAV:  20    -0.107440572998E+04   -0.17582E-03   -0.99687E-04 22635   0.170E-01    0.732E-02
DAV:  21    -0.107440588634E+04   -0.15636E-03   -0.63447E-04 20250   0.142E-01    0.439E-02
DAV:  22    -0.107440594972E+04   -0.63385E-04   -0.31053E-04 17325   0.857E-02    0.245E-02
DAV:  23    -0.107440597738E+04   -0.27654E-04   -0.77364E-05 12675   0.601E-02    0.169E-02
DAV:  24    -0.107440600568E+04   -0.28305E-04   -0.73414E-05 12840   0.554E-02    0.111E-02
DAV:  25    -0.107440602590E+04   -0.20216E-04   -0.62076E-05 11175   0.446E-02    0.894E-03
DAV:  26    -0.107440603919E+04   -0.13295E-04   -0.40656E-05 10920   0.387E-02    0.619E-03
DAV:  27    -0.107440604520E+04   -0.60105E-05   -0.21749E-05 10920   0.325E-02
   1 F= -.10744060E+04 E0= -.10744060E+04  d E =-.272423E-08  mag=     4.0001
```

Transport needs the bands' slopes within a few kT of each edge, which a uniform mesh smooths over where a valley is narrow. So the levels were found on a 6×4×4 mesh. No band bends sharply enough near an edge to need a finer spacing there. The mesh has 52 distinct k-points. 22 valence and 14 conduction levels come within 1.2 eV of the edges, and BoltzTraP2 fitted each by a Fourier series that reaches 118 Å in real space. The density, the levels and the fit took 7481 s on 60 CPUs (AMD EPYC).

These are the levels in eV that VASP returned at those k-points, beginning with the nearest to either edge. V1 is the highest valence level and C1 the lowest conduction level.

| k | V3 | V2 | V1 | C1 | C2 | C3 |
| --- | --- | --- | --- | --- | --- | --- |
| (0.5, 0, 0) | 0.0264 | 0.7283 | 0.7574 | 1.0085 | 1.1085 | 1.1986 |
| (0, 0, 0) | −0.0774 | 0.5173 | 0.5182 | 0.9792 | 1.1022 | 1.1863 |
| (0.5, 0, 0.25) | 0.0255 | 0.7282 | 0.7572 | 1.0086 | 1.1084 | 1.1984 |
| (0.5, 0, 0.5) | 0.0246 | 0.7280 | 0.7570 | 1.0087 | 1.1083 | 1.1984 |
| (0.5, 0.25, 0.25) | 0.0294 | 0.7391 | 0.7566 | 1.0075 | 1.1130 | 1.1971 |
| (0.5, 0.25, 0.5) | 0.0241 | 0.7389 | 0.7564 | 1.0078 | 1.1130 | 1.1972 |
| (0.5, 0.25, 0) | 0.0301 | 0.7390 | 0.7563 | 1.0077 | 1.1130 | 1.1972 |
| (0.5, 0.25, −0.25) | 0.0248 | 0.7388 | 0.7562 | 1.0080 | 1.1130 | 1.1973 |
| (0.5, 0.5, 0.5) | 0.0232 | 0.7500 | 0.7556 | 1.0071 | 1.1176 | 1.1960 |
| (0, 0, 0.25) | −0.0882 | 0.5184 | 0.5199 | 0.9811 | 1.1021 | 1.1863 |
| (0.5, 0.5, 0.25) | 0.0280 | 0.7499 | 0.7553 | 1.0072 | 1.1175 | 1.1960 |
| (0.5, 0.5, 0) | 0.0328 | 0.7499 | 0.7550 | 1.0072 | 1.1174 | 1.1960 |
| (0, 0.25, 0) | −0.0761 | 0.4903 | 0.5209 | 0.9822 | 1.0992 | 1.1856 |
| (0, 0, 0.5) | −0.0995 | 0.5194 | 0.5215 | 0.9829 | 1.1018 | 1.1863 |
| (0, 0.25, −0.25) | −0.0780 | 0.4917 | 0.5209 | 0.9836 | 1.0990 | 1.1859 |
| (0, 0.25, 0.25) | −0.0900 | 0.4916 | 0.5213 | 0.9841 | 1.0988 | 1.1858 |
| (0, 0.25, 0.5) | −0.0916 | 0.4930 | 0.5212 | 0.9854 | 1.0986 | 1.1860 |
| (0, 0.5, 0) | −0.0714 | 0.4575 | 0.5250 | 0.9862 | 1.0953 | 1.1848 |
| (0.167, 0.25, −0.25) | −0.0521 | 0.5496 | 0.5912 | 0.9866 | 1.1064 | 1.1886 |
| (0.167, 0, 0) | −0.0672 | 0.5809 | 0.5907 | 0.9867 | 1.1058 | 1.1891 |
| (0.167, 0, −0.25) | −0.0768 | 0.5822 | 0.5922 | 0.9868 | 1.1058 | 1.1890 |
| (0.167, 0.25, 0) | −0.0483 | 0.5487 | 0.5907 | 0.9870 | 1.1063 | 1.1887 |
| (0, 0.5, 0.25) | −0.0744 | 0.4586 | 0.5242 | 0.9876 | 1.0948 | 1.1852 |
| (0.167, 0.25, 0.5) | −0.0640 | 0.5498 | 0.5901 | 0.9882 | 1.1060 | 1.1888 |
| (0.167, 0.25, 0.25) | −0.0598 | 0.5489 | 0.5897 | 0.9886 | 1.1060 | 1.1889 |
| (0.167, 0, 0.25) | −0.0770 | 0.5815 | 0.5898 | 0.9888 | 1.1057 | 1.1892 |
| (0.167, 0, 0.5) | −0.0871 | 0.5828 | 0.5913 | 0.9889 | 1.1056 | 1.1890 |
| (0, 0.5, 0.5) | −0.0773 | 0.4597 | 0.5234 | 0.9890 | 1.0944 | 1.1856 |
| (0.167, −0.25, 0) | −0.0621 | 0.5800 | 0.6021 | 0.9910 | 1.1005 | 1.1888 |
| (0.167, −0.25, −0.25) | −0.0703 | 0.5809 | 0.6030 | 0.9911 | 1.1003 | 1.1887 |
| (0.167, 0.5, −0.25) | −0.0396 | 0.5469 | 0.6030 | 0.9916 | 1.1004 | 1.1884 |
| (0.167, 0.5, 0) | −0.0378 | 0.5465 | 0.6031 | 0.9920 | 1.1005 | 1.1884 |
| (0.167, −0.25, 0.25) | −0.0675 | 0.5809 | 0.6011 | 0.9930 | 1.1002 | 1.1890 |
| (0.167, 0.5, 0.5) | −0.0475 | 0.5474 | 0.6020 | 0.9931 | 1.0999 | 1.1887 |
| (0.167, −0.25, 0.5) | −0.0757 | 0.5818 | 0.6020 | 0.9931 | 1.1000 | 1.1890 |
| (0.167, 0.5, 0.25) | −0.0457 | 0.5470 | 0.6020 | 0.9935 | 1.1000 | 1.1887 |
| (0.333, 0.25, 0.5) | −0.0048 | 0.6731 | 0.7088 | 1.0006 | 1.1147 | 1.1949 |
| (0.333, 0.25, −0.25) | −0.0003 | 0.6732 | 0.7094 | 1.0006 | 1.1148 | 1.1948 |
| (0.333, 0.25, 0) | 0.0044 | 0.6734 | 0.7093 | 1.0010 | 1.1147 | 1.1949 |
| (0.333, 0.25, 0.25) | 0.0000 | 0.6732 | 0.7088 | 1.0010 | 1.1146 | 1.1949 |
| (0.333, 0, −0.25) | −0.0173 | 0.6856 | 0.7096 | 1.0016 | 1.1093 | 1.1953 |
| (0.333, 0, 0) | −0.0156 | 0.6854 | 0.7090 | 1.0020 | 1.1094 | 1.1956 |
| (0.333, 0, 0.5) | −0.0216 | 0.6857 | 0.7086 | 1.0022 | 1.1092 | 1.1954 |
| (0.333, 0, 0.25) | −0.0201 | 0.6854 | 0.7081 | 1.0025 | 1.1092 | 1.1955 |
| (0.333, 0.5, −0.25) | 0.0107 | 0.6902 | 0.7149 | 1.0030 | 1.1117 | 1.1939 |
| (0.333, 0.5, 0.5) | 0.0037 | 0.6904 | 0.7149 | 1.0031 | 1.1115 | 1.1941 |
| (0.333, 0.5, 0) | 0.0143 | 0.6903 | 0.7145 | 1.0037 | 1.1116 | 1.1939 |
| (0.333, 0.5, 0.25) | 0.0071 | 0.6906 | 0.7145 | 1.0038 | 1.1114 | 1.1942 |
| (0.333, −0.25, −0.25) | −0.0050 | 0.7022 | 0.7148 | 1.0039 | 1.1062 | 1.1945 |
| (0.333, −0.25, 0) | −0.0036 | 0.7020 | 0.7140 | 1.0046 | 1.1063 | 1.1946 |
| (0.333, −0.25, 0.5) | −0.0123 | 0.7026 | 0.7144 | 1.0047 | 1.1061 | 1.1946 |
| (0.333, −0.25, 0.25) | −0.0111 | 0.7023 | 0.7135 | 1.0053 | 1.1060 | 1.1947 |

BoltzTraP2 returned 0.7573 eV for the valence band's top and 0.9792 eV for the conduction band's bottom. Their difference is a gap of 0.222 eV, against 0.147 eV in the run that relaxed the cell, which had rVV10 and other settings. The gap is left as it is, with no hybrid's correction.

A series can swing between its points, so 40 further k-points beside the edges were calculated and kept out of the fit:

| k | V1 calculated | V1 fitted | C1 calculated | C1 fitted |
| --- | --- | --- | --- | --- |
| (0.005, −0.018, −0.011) | 0.5182 | 0.5182 | 0.9793 | 0.9792 |
| (−0.026, −0.013, 0.028) | 0.5198 | 0.5197 | 0.9794 | 0.9794 |
| (−0.016, 0.048, −0.071) | 0.5185 | 0.5186 | 0.9797 | 0.9797 |
| (−0.068, 0.088, 0.057) | 0.5343 | 0.5341 | 0.9814 | 0.9814 |
| (0.005, −0.018, 0.239) | 0.5197 | 0.5197 | 0.9811 | 0.9810 |
| (−0.026, −0.013, 0.278) | 0.5217 | 0.5217 | 0.9814 | 0.9813 |
| (−0.016, 0.048, 0.179) | 0.5193 | 0.5193 | 0.9805 | 0.9805 |
| (−0.068, 0.088, 0.307) | 0.5357 | 0.5354 | 0.9834 | 0.9833 |
| (0.005, −0.018, 0.489) | 0.5214 | 0.5214 | 0.9829 | 0.9829 |
| (−0.026, −0.013, −0.472) | 0.5229 | 0.5229 | 0.9830 | 0.9830 |
| (−0.016, 0.048, 0.429) | 0.5214 | 0.5214 | 0.9830 | 0.9829 |
| (−0.068, 0.088, −0.443) | 0.5352 | 0.5350 | 0.9849 | 0.9848 |
| (0.005, 0.232, −0.011) | 0.5203 | 0.5203 | 0.9817 | 0.9817 |
| (−0.026, 0.237, 0.028) | 0.5245 | 0.5242 | 0.9825 | 0.9825 |
| (−0.016, 0.298, −0.071) | 0.5237 | 0.5236 | 0.9837 | 0.9837 |
| (−0.068, 0.338, 0.057) | 0.5415 | 0.5412 | 0.9862 | 0.9861 |
| (0.005, 0.232, −0.261) | 0.5203 | 0.5204 | 0.9832 | 0.9832 |
| (−0.026, 0.237, −0.222) | 0.5241 | 0.5240 | 0.9838 | 0.9839 |
| (−0.016, 0.298, −0.321) | 0.5234 | 0.5234 | 0.9857 | 0.9857 |
| (−0.068, 0.338, −0.193) | 0.5406 | 0.5404 | 0.9875 | 0.9874 |
| (−0.495, −0.018, −0.011) | 0.7573 | 0.7573 | 1.0085 | 1.0085 |
| (0.474, −0.013, 0.028) | 0.7561 | 0.7562 | 1.0084 | 1.0084 |
| (0.484, 0.048, −0.071) | 0.7568 | 0.7568 | 1.0084 | 1.0084 |
| (0.432, 0.088, 0.057) | 0.7485 | 0.7486 | 1.0068 | 1.0069 |
| (−0.495, −0.018, 0.239) | 0.7571 | 0.7572 | 1.0086 | 1.0086 |
| (0.474, −0.013, 0.278) | 0.7558 | 0.7558 | 1.0086 | 1.0085 |
| (0.484, 0.048, 0.179) | 0.7567 | 0.7567 | 1.0083 | 1.0084 |
| (0.432, 0.088, 0.307) | 0.7482 | 0.7483 | 1.0069 | 1.0070 |
| (−0.495, −0.018, 0.489) | 0.7569 | 0.7569 | 1.0087 | 1.0087 |
| (0.474, −0.013, −0.472) | 0.7558 | 0.7558 | 1.0086 | 1.0085 |
| (0.484, 0.048, 0.429) | 0.7564 | 0.7565 | 1.0085 | 1.0085 |
| (0.432, 0.088, −0.443) | 0.7483 | 0.7484 | 1.0070 | 1.0069 |
| (−0.495, 0.232, −0.011) | 0.7565 | 0.7564 | 1.0079 | 1.0078 |
| (0.474, 0.237, 0.028) | 0.7551 | 0.7551 | 1.0073 | 1.0073 |
| (0.484, 0.298, −0.071) | 0.7554 | 0.7554 | 1.0075 | 1.0074 |
| (0.432, 0.338, 0.057) | 0.7480 | 0.7482 | 1.0061 | 1.0061 |
| (−0.495, 0.232, 0.239) | 0.7567 | 0.7567 | 1.0077 | 1.0076 |
| (0.474, 0.237, 0.278) | 0.7552 | 0.7552 | 1.0072 | 1.0072 |
| (0.484, 0.298, 0.179) | 0.7556 | 0.7557 | 1.0071 | 1.0072 |
| (0.432, 0.338, 0.307) | 0.7482 | 0.7483 | 1.0059 | 1.0060 |

Over all the bands, weighted by how near each level is to its edge, the root mean square miss is 0.1 meV. The series doesn't overshoot the calculated edges.

### Valleys and band edges

A valley is a minimum of a band's distance from the gap. Minima with a barrier of under 15 meV between them count as one valley, which is placed at a point of symmetry if it holds one, and its depth is that of its lowest point. These lie within 0.3 eV of their edge. Copies are those that symmetry makes, less any that are joined in that way, and more copies or bands hold more carriers at the same energy. Each band here holds one electron to a cell, since the two spins are counted apart.

| Carriers | k | Depth (eV) | Copies | Bands |
| --- | --- | --- | --- | --- |
| holes | (0.5, 0, 0) | 0.000 | 1 | 1 |
| holes | (0.5, 0.5, 0.5) | 0.007 | 1 | 1 |
| electrons | (0, 0, 0) | 0.000 | 1 | 1 |
| electrons | (0, 0.5, 0.5) | 0.115 | 1 | 1 |
| electrons | (0, 0.5, 0) | 0.206 | 1 | 1 |
| electrons | (0.5, 0, 0.5) | 0.259 | 1 | 1 |
| electrons | (0, 0, 0) | 0.299 | 1 | 1 |

The highest valence band is 0.24 eV wide among the calculated points, and the lowest conduction band 0.03 eV.

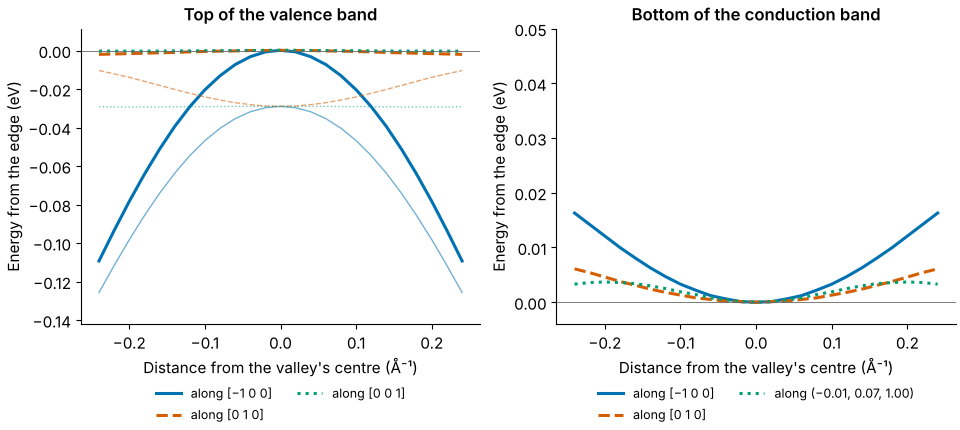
The interpolated bands of Li2Pb3XeO9 (S74) near each edge, in r²SCAN, along the three principal axes of that side's conductivity. Thick lines are the band at the edge, and thin ones any of the next three that come into view. The two panels have their own scales.

The band at the holes' edge, in eV from that edge, through k = (0.5, 0, 0):

| Distance (Å⁻¹) | Along [−1 0 0] | Along [0 1 0] | Along [0 0 1] |
| --- | --- | --- | --- |
| −0.24 | −0.1093 | −0.0020 | −0.0003 |
| −0.22 | −0.0935 | −0.0018 | −0.0003 |
| −0.20 | −0.0784 | −0.0016 | −0.0003 |
| −0.18 | −0.0643 | −0.0014 | −0.0003 |
| −0.16 | −0.0513 | −0.0012 | −0.0003 |
| −0.14 | −0.0395 | −0.0010 | −0.0002 |
| −0.12 | −0.0292 | −0.0007 | −0.0002 |
| −0.10 | −0.0204 | −0.0005 | −0.0001 |
| −0.08 | −0.0131 | −0.0003 | −0.0001 |
| −0.06 | −0.0073 | −0.0002 | 0.0000 |
| −0.04 | −0.0032 | 0.0000 | 0.0000 |
| −0.02 | −0.0007 | 0.0000 | 0.0001 |
| 0.00 | 0.0001 | 0.0001 | 0.0001 |
| 0.02 | −0.0007 | 0.0000 | 0.0001 |
| 0.04 | −0.0032 | 0.0000 | 0.0000 |
| 0.06 | −0.0073 | −0.0002 | 0.0000 |
| 0.08 | −0.0131 | −0.0003 | −0.0001 |
| 0.10 | −0.0204 | −0.0005 | −0.0001 |
| 0.12 | −0.0292 | −0.0007 | −0.0002 |
| 0.14 | −0.0395 | −0.0010 | −0.0002 |
| 0.16 | −0.0513 | −0.0012 | −0.0003 |
| 0.18 | −0.0643 | −0.0014 | −0.0003 |
| 0.20 | −0.0784 | −0.0016 | −0.0003 |
| 0.22 | −0.0935 | −0.0018 | −0.0003 |
| 0.24 | −0.1093 | −0.0020 | −0.0003 |

Its rise is its mean move away from the gap at ±0.04 Å⁻¹, and a parabola has m/mₑ = 3.81 eV Å² × k² over that rise. These masses are the fitted series' at this one point, and the next section's average over all the warm carriers.

| Along | Rise (meV) | Mass (mₑ) |
| --- | --- | --- |
| [−1 0 0] | 3.30 | 1.8 |
| [0 1 0] | 0.10 | flat |
| [0 0 1] | 0.10 | flat |

The band at the electrons' edge, in eV from that edge, through k = (0, 0, 0):

| Distance (Å⁻¹) | Along [−1 0 0] | Along [0 1 0] | Along (−0.01, 0.07, 1.00) |
| --- | --- | --- | --- |
| −0.24 | 0.0163 | 0.0061 | 0.0033 |
| −0.22 | 0.0142 | 0.0054 | 0.0036 |
| −0.20 | 0.0121 | 0.0046 | 0.0037 |
| −0.18 | 0.0100 | 0.0038 | 0.0036 |
| −0.16 | 0.0081 | 0.0031 | 0.0034 |
| −0.14 | 0.0063 | 0.0024 | 0.0030 |
| −0.12 | 0.0047 | 0.0018 | 0.0025 |
| −0.10 | 0.0033 | 0.0013 | 0.0019 |
| −0.08 | 0.0022 | 0.0008 | 0.0014 |
| −0.06 | 0.0012 | 0.0005 | 0.0008 |
| −0.04 | 0.0006 | 0.0002 | 0.0004 |
| −0.02 | 0.0001 | 0.0001 | 0.0001 |
| 0.00 | 0.0000 | 0.0000 | 0.0000 |
| 0.02 | 0.0001 | 0.0001 | 0.0001 |
| 0.04 | 0.0006 | 0.0002 | 0.0004 |
| 0.06 | 0.0012 | 0.0005 | 0.0008 |
| 0.08 | 0.0022 | 0.0008 | 0.0014 |
| 0.10 | 0.0033 | 0.0013 | 0.0019 |
| 0.12 | 0.0047 | 0.0018 | 0.0025 |
| 0.14 | 0.0063 | 0.0024 | 0.0030 |
| 0.16 | 0.0081 | 0.0031 | 0.0034 |
| 0.18 | 0.0100 | 0.0038 | 0.0036 |
| 0.20 | 0.0121 | 0.0046 | 0.0037 |
| 0.22 | 0.0142 | 0.0054 | 0.0036 |
| 0.24 | 0.0163 | 0.0061 | 0.0033 |

Its rises and masses are found in the same way.

| Along | Rise (meV) | Mass (mₑ) |
| --- | --- | --- |
| [−1 0 0] | 0.60 | 10 |
| [0 1 0] | 0.20 | flat |
| (−0.01, 0.07, 1.00) | 0.40 | 15 |

### Effective masses

The mass that counts for conduction averages over every valley and band that the carriers occupy. With one time τ between collisions, σ = ne²τ/m, so the calculated σ/τ and n give the tensor 1/m without any knowledge of τ.

For holes at 300 K, BoltzTraP2 returned these densities and conductivities, with σ/τ in 10¹⁶ S/(m s):

| Fermi level into the band (eV) | Holes per cm³ | xx | xy | xz | yy | yz | zz |
| --- | --- | --- | --- | --- | --- | --- | --- |
| −0.260 | 1.27×10¹⁶ | 0.0181 | 0.0004 | 0.0000 | 0.0005 | 0.0000 | 0.0000 |
| −0.240 | 2.76×10¹⁶ | 0.0392 | 0.0008 | 0.0001 | 0.0010 | 0.0000 | 0.0000 |
| −0.220 | 5.97×10¹⁶ | 0.0849 | 0.0018 | 0.0002 | 0.0022 | 0.0000 | 0.0000 |
| −0.200 | 1.29×10¹⁷ | 0.1840 | 0.0039 | 0.0004 | 0.0047 | 0.0000 | 0.0000 |
| −0.180 | 2.80×10¹⁷ | 0.3987 | 0.0085 | 0.0009 | 0.0102 | −0.0001 | 0.0000 |
| −0.160 | 6.08×10¹⁷ | 0.8636 | 0.0183 | 0.0020 | 0.0221 | −0.0001 | 0.0001 |
| −0.140 | 1.32×10¹⁸ | 1.8693 | 0.0396 | 0.0042 | 0.0479 | −0.0002 | 0.0002 |
| −0.120 | 2.84×10¹⁸ | 4.0396 | 0.0856 | 0.0092 | 0.1034 | −0.0005 | 0.0005 |
| −0.100 | 6.12×10¹⁸ | 8.6990 | 0.1841 | 0.0197 | 0.2225 | −0.0011 | 0.0010 |
| −0.080 | 1.31×10¹⁹ | 18.5931 | 0.3926 | 0.0422 | 0.4748 | −0.0024 | 0.0022 |
| −0.060 | 2.76×10¹⁹ | 39.1298 | 0.8217 | 0.0888 | 0.9952 | −0.0051 | 0.0045 |
| −0.040 | 5.63×10¹⁹ | 79.8675 | 1.6569 | 0.1814 | 2.0127 | −0.0102 | 0.0089 |

Between those rows, the 5.3×10¹⁸ holes per cm³ of a net doping of 10¹⁷ have this σ/τ, in the same unit:

```
    7.541962     0.159667     0.017098
    0.159667     0.192982    -0.000996
    0.017098    -0.000996     0.000881
```

Dividing by ne²/mₑ = 14.95, also in that unit, gives 1/m in 1/mₑ:

```
    0.50433     0.01068     0.00114
    0.01068     0.01290    -0.00007
    0.00114    -0.00007     0.00006
```

Its principal masses are 2.0 along [1 0 0], over 30 along [0 1 0] and over 30 along [0 0 1]. The conductivity mass of grains side by side is their harmonic mean, 5.80 mₑ. The Fermi level lies 0.104 eV from the edge, inside the gap, where one parabolic band of free electrons would hold 4.51×10¹⁷ per cm³. The density-of-states mass is therefore (5.31×10¹⁸/4.51×10¹⁷)^(2/3) = 5.17 mₑ.

With four different tenths of the k-points left out of the fit, though never the two at the edges, the conductivity mass is 5.797, 5.796, 5.792 and 5.798. Its largest change, 0.0078 mₑ, is taken as the error from the sampling.

For electrons at 300 K, BoltzTraP2 returned these densities and conductivities, with σ/τ in 10¹⁶ S/(m s):

| Fermi level into the band (eV) | Electrons per cm³ | xx | xy | xz | yy | yz | zz |
| --- | --- | --- | --- | --- | --- | --- | --- |
| −0.272 | 1.37×10¹⁶ | 0.0007 | 0.0000 | 0.0000 | 0.0001 | 0.0000 | 0.0000 |
| −0.252 | 2.97×10¹⁶ | 0.0015 | −0.0001 | 0.0000 | 0.0002 | 0.0000 | 0.0001 |
| −0.232 | 6.44×10¹⁶ | 0.0032 | −0.0002 | 0.0001 | 0.0004 | 0.0000 | 0.0002 |
| −0.212 | 1.40×10¹⁷ | 0.0069 | −0.0004 | 0.0001 | 0.0009 | 0.0000 | 0.0003 |
| −0.192 | 3.02×10¹⁷ | 0.0150 | −0.0008 | 0.0002 | 0.0018 | −0.0001 | 0.0007 |
| −0.172 | 6.55×10¹⁷ | 0.0325 | −0.0018 | 0.0005 | 0.0040 | −0.0002 | 0.0016 |
| −0.152 | 1.42×10¹⁸ | 0.0703 | −0.0039 | 0.0011 | 0.0086 | −0.0004 | 0.0034 |
| −0.132 | 3.07×10¹⁸ | 0.1518 | −0.0084 | 0.0025 | 0.0186 | −0.0009 | 0.0074 |
| −0.112 | 6.63×10¹⁸ | 0.3264 | −0.0180 | 0.0053 | 0.0400 | −0.0019 | 0.0159 |
| −0.092 | 1.42×10¹⁹ | 0.6952 | −0.0382 | 0.0112 | 0.0850 | −0.0040 | 0.0336 |
| −0.072 | 3.03×10¹⁹ | 1.4517 | −0.0793 | 0.0232 | 0.1765 | −0.0084 | 0.0694 |
| −0.052 | 6.30×10¹⁹ | 2.9105 | −0.1572 | 0.0456 | 0.3500 | −0.0166 | 0.1362 |

Between those rows, the 5.3×10¹⁸ electrons per cm³ of a net doping of 10¹⁷ have this σ/τ, in the same unit:

```
    0.261730    -0.014418     0.004233
   -0.014418     0.032101    -0.001530
    0.004233    -0.001530     0.012731
```

Dividing by ne²/mₑ = 14.95, also in that unit, gives 1/m in 1/mₑ:

```
    0.01750    -0.00096     0.00028
   -0.00096     0.00215    -0.00010
    0.00028    -0.00010     0.00085
```

Its principal masses are over 30 along [1 0 0], over 30 along [0 1 0] and over 30 along (−0.01, 0.07, 1.00). The conductivity mass of grains side by side is their harmonic mean, 146 mₑ, which says only that the band is flat and its carriers are localised. The Fermi level lies 0.118 eV from the edge, inside the gap, where one parabolic band of free electrons would hold 2.64×10¹⁷ per cm³. The density-of-states mass is therefore (5.31×10¹⁸/2.64×10¹⁷)^(2/3) = 7.40 mₑ.

With four different tenths of the k-points left out of the fit, though never the two at the edges, the conductivity mass is 146.8, 146.4, 146.6 and 146.6. Its largest change, 0.45 mₑ, is taken as the error from the sampling. BoltzTraP2's four fits and sums, for both carriers, took 10 s on 4 CPUs (AMD EPYC).

Hotter carriers reach further from the edge, where a band is no longer a parabola and other valleys begin:

| Carriers | T (K) | Lightest | Middle | Heaviest | Conductivity mass | Density-of-states mass |
| --- | --- | --- | --- | --- | --- | --- |
| holes | 300 | 1.98 | over 30 | over 30 | 5.80 | 5.17 |
| holes | 600 | 2.23 | over 30 | over 30 | 6.54 | 3.52 |
| holes | 900 | 2.70 | over 30 | over 30 | 7.92 | 2.75 |
| electrons | 300 | over 30 | over 30 | over 30 | over 30 | 7.40 |
| electrons | 600 | over 30 | over 30 | over 30 | over 30 | 4.79 |
| electrons | 900 | over 30 | over 30 | over 30 | over 30 | 3.81 |

### The undoped crystal

A band holds carriers as N = 2(m kT/2πħ²)^(3/2) levels at its edge would, with m the density-of-states mass above. Heat then excites nᵢ = √(N_c N_v) exp(−E_g/2kT) of each kind. The gap is 0.222 eV, as these bands have it, with no hybrid's correction, which may make nᵢ too high, and is kept at its value for atoms at rest.

| T (K) | N_c (per cm³) | N_v (per cm³) | E_g/2kT | nᵢ (per cm³) | Fermi level above the valence top (eV) |
| --- | --- | --- | --- | --- | --- |
| 300 | 5.05×10²⁰ | 2.95×10²⁰ | 4.29 | 5.28×10¹⁸ | 0.104 |
| 600 | 7.43×10²⁰ | 4.69×10²⁰ | 2.15 | 6.91×10¹⁹ | 0.099 |
| 900 | 9.71×10²⁰ | 5.95×10²⁰ | 1.43 | 1.82×10²⁰ | 0.092 |

### Limits

A mass's error bar is its largest change when a tenth of the k-points is left out of the fit. That covers the sampling alone, and not the functional or the model. Heat excites so many carriers across this gap that a net doping of 10¹⁷ means 5.3×10¹⁸ holes or 5.3×10¹⁸ electrons per cm³ at 300 K, and the masses are for those. Any open shell's filling is the one in which the run settled, and wasn't compared with others. No Boltzmann mobility is given. Moments that heat has disordered would scatter the carriers and change their bands, which this calculation leaves out. Whether the crystal can be doped is a question for its defects.
